# The electronic structure of SrNb5Pt3, state by state

SrNb5Pt3 is treated as an alloy, with no charges. A search with a learned interatomic potential found its low states, of which a few were chosen to stand for the rest. The states were relaxed in DFT (VASP 6.6.1, r²SCAN+rVV10, PAW, a cutoff of 600 eV, no spin-orbit coupling and no U), keeping their symmetry. They were picked by the potential's energies, as the lowest states of the close polymorphs and of some unlike ones, with samples of the orderings, so some low states are left out. The relaxations used a coarser k-mesh than the final energies and bands. A structure is given by its space group, its conventional cell in Å and degrees, and one atom of each site, with its Wyckoff position and fractional coordinates. Wave vectors and meshes refer to the primitive cell that was calculated, which isn't always the one printed. An atom's neighbours are those within 1.2 times the distance of its nearest, with each distance scaled by the two atoms' covalent radii, and any within the sum of those radii.

F1-1, one ordering of polymorph F1, has 36 atoms in the cell that was calculated.
Its relaxation, from the learned potential's structure, with the volume in Å³/atom, the pressure in GPa, the largest force in eV/Å and the energy in meV/atom above the last step's:
18.562 +0.28 0.228 +1.18
18.655 -0.08 0.189 +0.18
18.654 -0.04 0.058 +0.01
18.640 +0.01 0.009 0.00
Relaxed:
P1; a 6.431, b 6.688, c 15.775, α 83.9, β 84.1, γ 90.0
Sr 0.774 0.277 0.890
Sr 0.279 0.277 0.890
Sr 0.777 0.777 0.890
Sr 0.276 0.777 0.890
Nb 0.120 0.114 0.542
Nb 0.837 0.336 0.647
Nb 0.219 0.216 0.135
Nb 0.940 0.442 0.236
Nb 0.178 0.167 0.330
Nb 0.607 0.114 0.542
Nb 0.336 0.339 0.653
Nb 0.712 0.216 0.134
Nb 0.655 0.167 0.330
Nb 0.389 0.389 0.440
Nb 0.112 0.615 0.537
Nb 0.837 0.840 0.647
Nb 0.210 0.718 0.126
Nb 0.940 0.940 0.236
Nb 0.151 0.665 0.340
Nb 0.618 0.615 0.537
Nb 0.336 0.834 0.652
Nb 0.725 0.718 0.126
Nb 0.677 0.665 0.340
Nb 0.389 0.890 0.440
Pt 0.062 0.064 0.739
Pt 0.989 0.475 0.039
Pt 0.889 0.359 0.440
Pt 0.566 0.063 0.739
Pt 0.489 0.492 0.041
Pt 0.440 0.477 0.237
Pt 0.057 0.566 0.738
Pt 0.990 0.004 0.039
Pt 0.889 0.920 0.440
Pt 0.572 0.567 0.738
Pt 0.488 0.987 0.041
Pt 0.440 0.904 0.236
Sr has 6 to 10 neighbours at 3.19–3.35 Å (uncounted ones from 3.31); Nb has 8 to 14 neighbours at 2.69–3.71 Å (uncounted ones from 3.07); Pt has 8 to 13 neighbours at 2.69–3.35 Å (uncounted ones from 3.06).

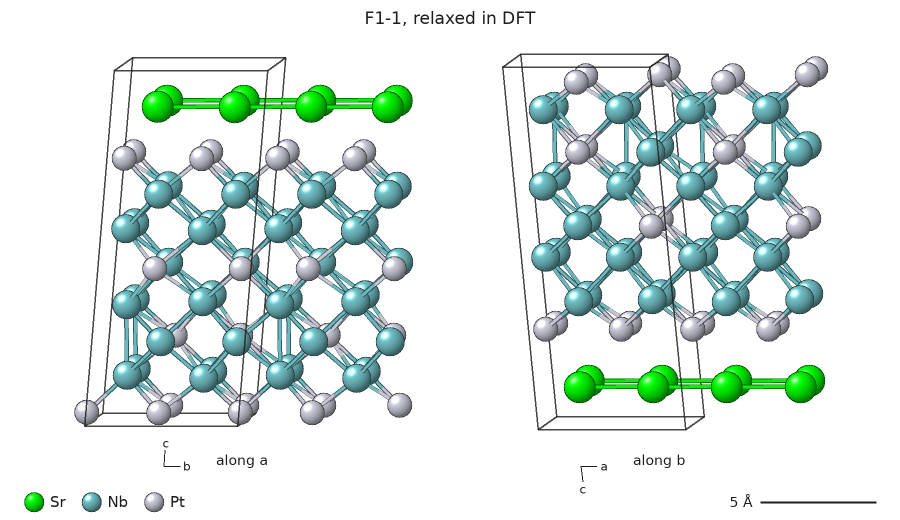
F1-1, relaxed in DFT, seen along a (left) and along b (right), with its conventional cell outlined.

Volume 18.64 Å³/atom. Energy 0.0 meV/atom above DFT's lowest, where the learned potential had +1.8 above its own lowest of these.
On the final k-mesh, 5×5×2, the largest force is 0.064 eV/Å.
It is a metal, with 0.651 states per eV and atom at the Fermi level, whose weight in the atoms' spheres is 54% Nb d, 24% Pt d, 8% Pt s, 4% Sr d and 4% Nb p.
The relaxation and the bands in r²SCAN+rVV10 took 19180 s on 16 CPU cores (AMD EPYC).
The bands nearest the Fermi level, in eV from it:
Γ: -0.40 -0.32 -0.28 -0.17 -0.15 -0.12 -0.09 -0.02 0.09 0.19 0.21 0.36 0.39 0.45 0.62 0.63
X: -0.67 -0.55 -0.51 -0.50 -0.45 -0.43 -0.38 -0.35 -0.30 -0.22 -0.17 -0.13 -0.12 0.01 0.07 0.49
Y: -0.69 -0.64 -0.60 -0.58 -0.55 -0.51 -0.40 -0.36 -0.27 -0.24 -0.16 -0.15 -0.03 0.34 0.42 0.43
Z: -0.40 -0.32 -0.28 -0.17 -0.15 -0.12 -0.08 -0.01 0.09 0.18 0.21 0.36 0.40 0.44 0.62 0.63
R_2: -0.70 -0.61 -0.58 -0.54 -0.51 -0.45 -0.39 -0.31 -0.15 0.23 0.46 0.47 0.58 0.74 0.81 0.86
T_2: -0.73 -0.68 -0.62 -0.58 -0.51 -0.49 -0.43 -0.36 -0.27 -0.24 -0.16 -0.12 0.07 0.33 0.42 0.42
U_2: -0.68 -0.62 -0.56 -0.51 -0.45 -0.43 -0.37 -0.35 -0.24 -0.20 -0.14 -0.12 -0.07 0.02 0.08 0.49
V_2: -0.72 -0.63 -0.59 -0.54 -0.51 -0.48 -0.44 -0.31 -0.12 0.23 0.46 0.49 0.59 0.75 0.81 0.87
0.2 of the way from Γ to X: -0.43 -0.34 -0.28 -0.25 -0.19 -0.14 -0.10 -0.01 0.03 0.20 0.23 0.32 0.39 0.44 0.57 0.64
0.4 of the way from Γ to X: -0.48 -0.44 -0.39 -0.32 -0.22 -0.17 -0.12 -0.02 0.03 0.14 0.17 0.32 0.34 0.38 0.41 0.50
0.6 of the way from Γ to X: -0.56 -0.52 -0.49 -0.42 -0.26 -0.24 -0.21 -0.13 -0.06 0.01 0.09 0.14 0.25 0.26 0.32 0.38
0.8 of the way from Γ to X: -0.63 -0.56 -0.54 -0.50 -0.45 -0.32 -0.30 -0.27 -0.21 -0.14 -0.09 -0.06 -0.02 0.05 0.17 0.45
0.2 of the way from Y to Γ: -0.68 -0.59 -0.54 -0.50 -0.49 -0.44 -0.36 -0.30 -0.24 -0.14 -0.13 -0.02 0.06 0.28 0.37 0.38
0.4 of the way from Y to Γ: -0.56 -0.53 -0.50 -0.42 -0.34 -0.30 -0.20 -0.11 -0.08 -0.05 0.07 0.10 0.22 0.28 0.39 0.45
0.6 of the way from Y to Γ: -0.54 -0.49 -0.37 -0.34 -0.25 -0.21 -0.08 0.00 0.05 0.13 0.19 0.25 0.32 0.36 0.43 0.49
0.8 of the way from Y to Γ: -0.47 -0.33 -0.31 -0.27 -0.20 -0.11 -0.06 0.02 0.04 0.12 0.28 0.38 0.40 0.44 0.49 0.54
0.2 of the way from Γ to Z: -0.41 -0.32 -0.28 -0.17 -0.15 -0.12 -0.08 -0.01 0.09 0.20 0.21 0.36 0.38 0.42 0.60 0.65
0.4 of the way from Γ to Z: -0.43 -0.32 -0.28 -0.17 -0.15 -0.11 -0.06 0.01 0.10 0.21 0.23 0.32 0.37 0.39 0.59 0.64
0.6 of the way from Γ to Z: -0.43 -0.32 -0.28 -0.17 -0.15 -0.11 -0.06 0.01 0.10 0.21 0.23 0.32 0.37 0.40 0.59 0.64
0.8 of the way from Γ to Z: -0.41 -0.32 -0.28 -0.17 -0.15 -0.12 -0.07 -0.01 0.10 0.20 0.21 0.36 0.38 0.42 0.59 0.65
0.2 of the way from R_2 to Γ: -0.71 -0.63 -0.57 -0.55 -0.49 -0.43 -0.34 -0.16 -0.14 0.16 0.33 0.42 0.53 0.63 0.71 0.76
0.4 of the way from R_2 to Γ: -0.66 -0.56 -0.51 -0.48 -0.38 -0.33 -0.21 -0.10 0.02 0.05 0.22 0.32 0.37 0.42 0.48 0.59
0.6 of the way from R_2 to Γ: -0.57 -0.48 -0.41 -0.27 -0.21 -0.18 -0.10 -0.01 0.06 0.07 0.20 0.24 0.32 0.38 0.42 0.48
0.8 of the way from R_2 to Γ: -0.49 -0.37 -0.36 -0.29 -0.26 -0.12 -0.03 0.01 0.07 0.14 0.29 0.30 0.34 0.40 0.46 0.60
0.2 of the way from Γ to T_2: -0.47 -0.35 -0.31 -0.27 -0.23 -0.10 -0.03 0.02 0.06 0.11 0.28 0.35 0.40 0.44 0.46 0.57
0.4 of the way from Γ to T_2: -0.54 -0.49 -0.38 -0.36 -0.25 -0.17 -0.06 -0.04 0.06 0.12 0.16 0.25 0.32 0.38 0.45 0.48
0.6 of the way from Γ to T_2: -0.56 -0.53 -0.53 -0.40 -0.35 -0.30 -0.18 -0.14 -0.11 -0.04 0.09 0.12 0.20 0.28 0.44 0.48
0.8 of the way from Γ to T_2: -0.68 -0.65 -0.56 -0.54 -0.49 -0.41 -0.38 -0.29 -0.24 -0.14 -0.12 -0.01 0.18 0.25 0.36 0.37
0.2 of the way from U_2 to Γ: -0.66 -0.58 -0.53 -0.49 -0.44 -0.34 -0.29 -0.27 -0.21 -0.14 -0.08 -0.04 0.04 0.06 0.19 0.38
0.4 of the way from U_2 to Γ: -0.56 -0.52 -0.49 -0.42 -0.29 -0.24 -0.17 -0.14 -0.08 0.01 0.06 0.14 0.20 0.28 0.30 0.40
0.6 of the way from U_2 to Γ: -0.48 -0.44 -0.42 -0.32 -0.26 -0.17 -0.10 -0.01 0.01 0.13 0.16 0.28 0.33 0.37 0.41 0.50
0.8 of the way from U_2 to Γ: -0.44 -0.34 -0.29 -0.25 -0.19 -0.14 -0.09 -0.03 0.04 0.21 0.23 0.32 0.38 0.42 0.53 0.67
0.2 of the way from Γ to V_2: -0.52 -0.38 -0.35 -0.29 -0.22 -0.13 -0.09 -0.03 0.04 0.18 0.30 0.33 0.39 0.40 0.54 0.57
0.4 of the way from Γ to V_2: -0.57 -0.46 -0.42 -0.28 -0.25 -0.18 -0.10 -0.02 0.06 0.09 0.19 0.24 0.33 0.39 0.43 0.49
0.6 of the way from Γ to V_2: -0.66 -0.59 -0.54 -0.46 -0.39 -0.33 -0.23 -0.10 0.02 0.04 0.22 0.34 0.36 0.41 0.48 0.59
0.8 of the way from Γ to V_2: -0.71 -0.65 -0.61 -0.56 -0.50 -0.46 -0.35 -0.16 -0.12 0.16 0.33 0.45 0.53 0.64 0.71 0.74
The density of states per eV and atom, smeared by 0.1 eV, against the energy in eV from the Fermi level. An orbital's share counts only what lies in the atoms' spheres. Energies with no states are left out. Columns: total, Sr d, Nb s, Nb d, Pt s, Pt d.
-8.0: 0.02 0.00 0.01 0.00 0.03 0.00
-7.8: 0.05 0.00 0.02 0.00 0.06 0.00
-7.6: 0.04 0.00 0.01 0.00 0.05 0.00
-7.4: 0.06 0.00 0.02 0.00 0.08 0.00
-7.2: 0.13 0.00 0.04 0.00 0.17 0.00
-7.0: 0.07 0.00 0.02 0.00 0.09 0.00
-6.8: 0.14 0.00 0.03 0.00 0.19 0.01
-6.6: 0.12 0.00 0.02 0.00 0.16 0.01
-6.4: 0.17 0.00 0.03 0.01 0.23 0.01
-6.2: 0.21 0.00 0.03 0.01 0.25 0.03
-6.0: 0.34 0.00 0.04 0.03 0.36 0.06
-5.8: 0.54 0.00 0.05 0.04 0.46 0.14
-5.6: 0.66 0.00 0.05 0.06 0.34 0.24
-5.4: 1.03 0.00 0.08 0.10 0.32 0.45
-5.2: 1.24 0.00 0.10 0.12 0.23 0.59
-5.0: 1.19 0.00 0.08 0.12 0.23 0.58
-4.8: 1.32 0.00 0.08 0.12 0.20 0.68
-4.6: 1.35 0.00 0.07 0.12 0.10 0.76
-4.4: 1.51 0.00 0.06 0.14 0.10 0.88
-4.2: 1.77 0.01 0.06 0.16 0.13 1.06
-4.0: 1.73 0.01 0.05 0.16 0.14 1.03
-3.8: 1.25 0.00 0.03 0.11 0.08 0.77
-3.6: 1.39 0.01 0.03 0.11 0.09 0.88
-3.4: 1.36 0.01 0.03 0.10 0.08 0.89
-3.2: 1.07 0.00 0.03 0.10 0.05 0.66
-3.0: 0.82 0.00 0.04 0.13 0.05 0.38
-2.8: 0.75 0.00 0.05 0.15 0.07 0.26
-2.6: 0.77 0.00 0.04 0.16 0.06 0.24
-2.4: 0.75 0.00 0.04 0.19 0.05 0.20
-2.2: 0.72 0.00 0.03 0.20 0.05 0.16
-2.0: 0.69 0.00 0.02 0.22 0.04 0.16
-1.8: 0.88 0.00 0.03 0.29 0.05 0.18
-1.6: 0.90 0.01 0.03 0.29 0.06 0.18
-1.4: 0.97 0.01 0.03 0.34 0.08 0.17
-1.2: 1.04 0.01 0.03 0.37 0.07 0.16
-1.0: 1.01 0.01 0.03 0.35 0.08 0.16
-0.8: 0.94 0.01 0.03 0.30 0.09 0.16
-0.6: 0.90 0.02 0.02 0.30 0.06 0.14
-0.4: 0.74 0.02 0.02 0.25 0.05 0.11
-0.2: 0.71 0.02 0.02 0.24 0.05 0.11
0.0: 0.64 0.02 0.01 0.23 0.03 0.10
0.2: 0.62 0.01 0.01 0.24 0.03 0.10
0.4: 0.79 0.02 0.01 0.31 0.03 0.12
0.6: 0.84 0.01 0.01 0.35 0.03 0.13
0.8: 1.05 0.02 0.01 0.45 0.03 0.17
1.0: 0.97 0.01 0.01 0.43 0.02 0.15
1.2: 0.80 0.01 0.01 0.36 0.02 0.12
1.4: 0.68 0.02 0.01 0.32 0.01 0.09
1.6: 0.80 0.03 0.01 0.38 0.01 0.09
1.8: 0.93 0.06 0.01 0.42 0.02 0.11
2.0: 0.90 0.07 0.01 0.42 0.02 0.10
2.2: 0.71 0.06 0.01 0.34 0.01 0.07
2.4: 0.72 0.06 0.01 0.36 0.01 0.06
2.6: 0.79 0.06 0.01 0.41 0.02 0.07
2.8: 0.92 0.08 0.01 0.49 0.02 0.07
3.0: 1.01 0.07 0.01 0.58 0.02 0.07
3.2: 1.06 0.05 0.02 0.65 0.04 0.06
3.4: 1.20 0.05 0.02 0.75 0.05 0.06
3.6: 1.21 0.06 0.02 0.75 0.05 0.05
3.8: 1.06 0.06 0.02 0.65 0.05 0.04
4.0: 0.81 0.06 0.02 0.48 0.04 0.03
4.2: 0.65 0.05 0.02 0.37 0.04 0.03
4.4: 0.49 0.04 0.02 0.28 0.03 0.02
4.6: 0.58 0.05 0.03 0.30 0.03 0.03

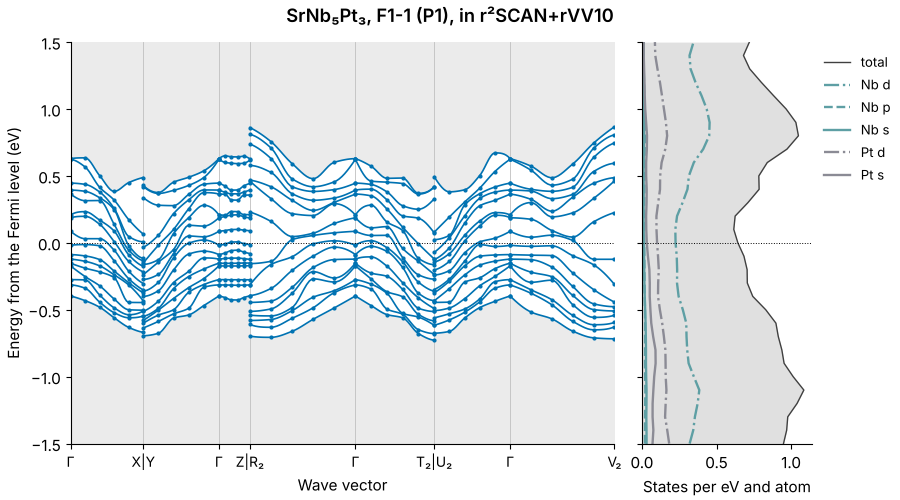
Bands and density of states of F1-1, in its cell of 36 atoms. It is a metal. Dots are calculated levels and lines join them in order of energy; only 16 bands round the Fermi level were kept, and any others lie in the grey areas.

F1-20, an ordering of polymorph F1, has 36 atoms in the cell that was calculated.
Its relaxation, from the learned potential's structure, with the volume in Å³/atom, the pressure in GPa, the largest force in eV/Å and the energy in meV/atom above the last step's:
18.569 +0.24 0.212 +1.15
18.649 -0.04 0.253 +0.69
18.667 -0.07 0.072 +0.12
18.635 +0.04 0.046 +0.03
18.640 +0.01 0.025 0.00
Relaxed:
P1; a 6.530, b 6.543, c 15.875, α 84.1, β 84.1, γ 90.0
Sr 0.776 0.277 0.889
Sr 0.279 0.279 0.889
Sr 0.778 0.778 0.889
Sr 0.277 0.776 0.889
Nb 0.113 0.114 0.543
Nb 0.836 0.332 0.654
Nb 0.219 0.218 0.130
Nb 0.941 0.443 0.234
Nb 0.172 0.167 0.331
Nb 0.890 0.380 0.441
Nb 0.615 0.114 0.543
Nb 0.338 0.339 0.646
Nb 0.715 0.216 0.130
Nb 0.662 0.167 0.331
Nb 0.389 0.392 0.443
Nb 0.836 0.841 0.654
Nb 0.214 0.718 0.125
Nb 0.942 0.939 0.234
Nb 0.158 0.665 0.340
Nb 0.889 0.899 0.441
Nb 0.339 0.837 0.645
Nb 0.723 0.719 0.125
Nb 0.672 0.665 0.340
Nb 0.389 0.886 0.443
Pt 0.076 0.064 0.740
Pt 0.989 0.481 0.037
Pt 0.554 0.064 0.740
Pt 0.492 0.490 0.039
Pt 0.440 0.470 0.239
Pt 0.087 0.614 0.540
Pt 0.067 0.566 0.738
Pt 0.991 0.000 0.037
Pt 0.643 0.614 0.540
Pt 0.563 0.566 0.738
Pt 0.490 0.989 0.039
Pt 0.440 0.910 0.239
Sr has 9 to 12 neighbours at 3.25–3.32 Å (uncounted ones from 3.31); Nb has 10 to 14 neighbours at 2.69–3.72 Å (uncounted ones from 3.09); Pt has 8 to 10 neighbours at 2.69–3.33 Å (uncounted ones from 3.12).

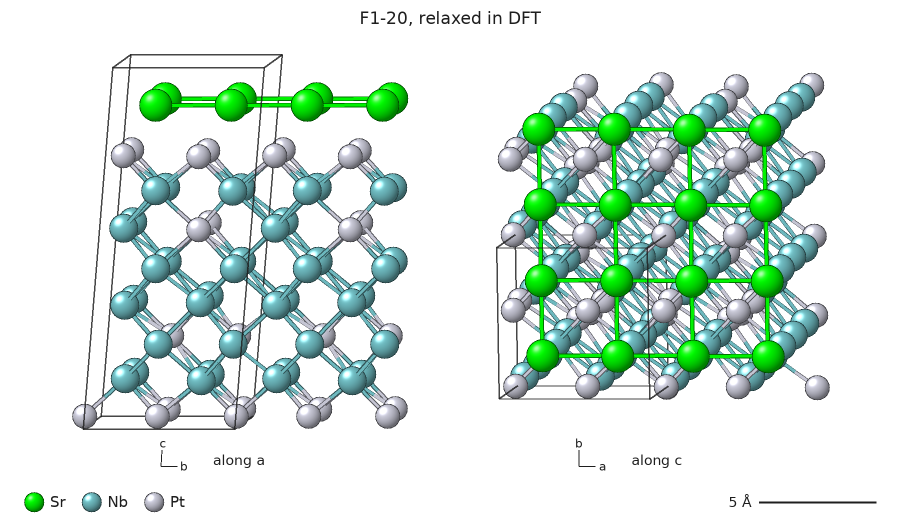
F1-20, relaxed in DFT, seen along a (left) and along c (right), with its conventional cell outlined.

Volume 18.64 Å³/atom. Energy +11.7 meV/atom above DFT's lowest, where the learned potential had +14.1 above its own lowest of these.
On the final k-mesh, 5×5×2, the largest force is 0.070 eV/Å.
It is a metal, with 0.649 states per eV and atom at the Fermi level, whose weight in the atoms' spheres is 55% Nb d, 24% Pt d, 7% Pt s, 4% Nb p and 3% Nb s.
The relaxation and the bands in r²SCAN+rVV10 took 15876 s on 16 CPU cores (AMD EPYC).
The density of states per eV and atom, smeared by 0.1 eV, against the energy in eV from the Fermi level. An orbital's share counts only what lies in the atoms' spheres. Energies with no states are left out. Columns: total, Sr d, Nb s, Nb d, Pt s, Pt d.
-8.0: 0.02 0.00 0.01 0.00 0.02 0.00
-7.8: 0.05 0.00 0.02 0.00 0.07 0.00
-7.6: 0.07 0.00 0.02 0.00 0.10 0.00
-7.4: 0.08 0.00 0.02 0.00 0.12 0.00
-7.2: 0.12 0.00 0.03 0.00 0.16 0.00
-7.0: 0.10 0.00 0.02 0.00 0.14 0.00
-6.8: 0.07 0.00 0.02 0.00 0.10 0.00
-6.6: 0.08 0.00 0.01 0.00 0.11 0.00
-6.4: 0.18 0.00 0.03 0.01 0.22 0.02
-6.2: 0.26 0.00 0.04 0.01 0.31 0.03
-6.0: 0.34 0.00 0.03 0.03 0.36 0.07
-5.8: 0.61 0.00 0.05 0.05 0.53 0.16
-5.6: 0.74 0.00 0.05 0.07 0.36 0.29
-5.4: 1.09 0.00 0.08 0.10 0.24 0.53
-5.2: 1.09 0.00 0.09 0.09 0.18 0.55
-5.0: 1.15 0.00 0.09 0.11 0.25 0.54
-4.8: 1.23 0.00 0.08 0.11 0.16 0.65
-4.6: 1.38 0.00 0.07 0.12 0.08 0.80
-4.4: 1.35 0.00 0.06 0.12 0.09 0.78
-4.2: 1.81 0.01 0.05 0.17 0.13 1.09
-4.0: 1.65 0.01 0.05 0.15 0.13 0.98
-3.8: 1.28 0.00 0.04 0.13 0.10 0.75
-3.6: 1.32 0.01 0.04 0.12 0.08 0.80
-3.4: 1.53 0.01 0.03 0.12 0.09 0.99
-3.2: 1.25 0.01 0.04 0.11 0.05 0.78
-3.0: 0.72 0.00 0.05 0.11 0.04 0.33
-2.8: 0.68 0.00 0.05 0.15 0.05 0.21
-2.6: 0.86 0.01 0.05 0.19 0.07 0.27
-2.4: 0.82 0.00 0.04 0.20 0.08 0.24
-2.2: 0.70 0.00 0.03 0.20 0.06 0.17
-2.0: 0.81 0.01 0.03 0.25 0.05 0.18
-1.8: 0.95 0.01 0.03 0.32 0.06 0.18
-1.6: 0.86 0.01 0.02 0.30 0.06 0.16
-1.4: 0.88 0.01 0.03 0.31 0.08 0.14
-1.2: 0.97 0.01 0.02 0.31 0.13 0.18
-1.0: 0.86 0.01 0.02 0.29 0.08 0.13
-0.8: 1.00 0.01 0.03 0.35 0.06 0.14
-0.6: 1.00 0.02 0.02 0.35 0.06 0.15
-0.4: 0.74 0.02 0.02 0.25 0.04 0.11
-0.2: 0.65 0.01 0.01 0.22 0.03 0.10
0.0: 0.63 0.01 0.01 0.22 0.03 0.10
0.2: 0.74 0.01 0.01 0.27 0.03 0.12
0.4: 0.79 0.01 0.01 0.31 0.03 0.13
0.6: 0.91 0.02 0.01 0.39 0.03 0.14
0.8: 1.09 0.02 0.01 0.47 0.03 0.16
1.0: 0.86 0.02 0.01 0.37 0.02 0.14
1.2: 0.64 0.01 0.01 0.29 0.01 0.10
1.4: 0.68 0.02 0.01 0.31 0.01 0.09
1.6: 0.83 0.04 0.01 0.38 0.02 0.10
1.8: 0.93 0.07 0.01 0.40 0.02 0.11
2.0: 1.08 0.08 0.02 0.51 0.02 0.12
2.2: 0.80 0.06 0.01 0.41 0.01 0.08

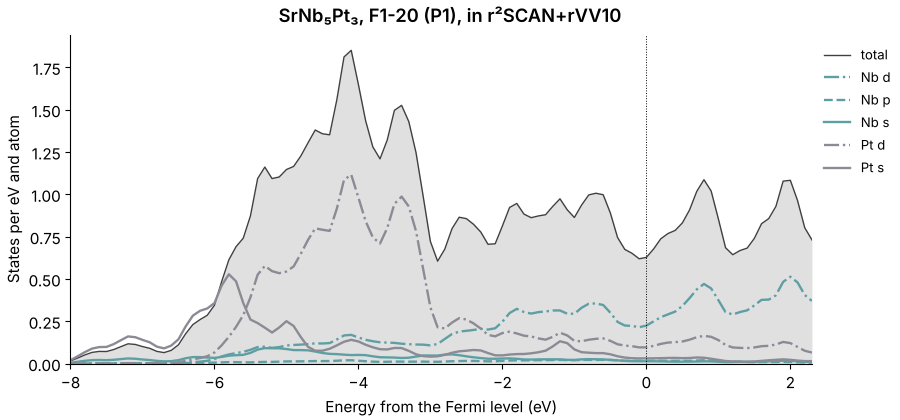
Density of states of F1-20, smeared by 0.1 eV. It is a metal. No bands along a path were calculated for this cell of 36 atoms.

F1-SQS, a special quasirandom structure of polymorph F1, has 36 atoms in the cell that was calculated.
Its relaxation, from the learned potential's structure, with the volume in Å³/atom, the pressure in GPa, the largest force in eV/Å and the energy in meV/atom above the last step's:
18.770 +0.06 0.422 +3.86
18.844 +0.04 0.140 +0.76
18.852 -0.01 0.073 +0.43
18.852 -0.01 0.072 +0.43
18.852 0.00 0.061 +0.32
18.852 +0.03 0.075 +0.20
18.860 +0.03 0.073 +0.11
18.859 0.00 0.053 +0.05
18.861 0.00 0.035 0.00
Relaxed:
P1; a 6.136, b 6.684, c 16.699, α 95.3, β 95.1, γ 90.9
Sr 0.213 0.693 0.869
Sr 0.719 0.696 0.869
Sr 0.212 0.206 0.902
Sr 0.722 0.218 0.903
Nb 0.905 0.885 0.544
Nb 0.937 0.963 0.722
Nb 0.009 0.571 0.056
Nb 0.854 0.842 0.333
Nb 0.670 0.663 0.654
Nb 0.416 0.977 0.723
Nb 0.499 0.528 0.056
Nb 0.284 0.805 0.159
Nb 0.587 0.543 0.233
Nb 0.602 0.636 0.439
Nb 0.873 0.405 0.539
Nb 0.832 0.347 0.344
Nb 0.121 0.101 0.441
Nb 0.382 0.444 0.542
Nb 0.647 0.181 0.630
Nb 0.533 0.935 0.043
Nb 0.274 0.260 0.125
Nb 0.563 0.092 0.242
Nb 0.334 0.375 0.343
Nb 0.602 0.119 0.440
Pt 0.162 0.644 0.667
Pt 0.804 0.821 0.160
Pt 0.054 0.524 0.228
Pt 0.092 0.629 0.439
Pt 0.386 0.870 0.551
Pt 0.339 0.822 0.329
Pt 0.159 0.183 0.619
Pt 0.933 0.381 0.744
Pt 0.020 0.953 0.028
Pt 0.787 0.247 0.116
Pt 0.078 0.105 0.252
Pt 0.439 0.391 0.747
Sr has 8 or 9 neighbours at 3.01–3.58 Å (uncounted ones from 3.32); Nb has 8 to 13 neighbours at 2.62–3.60 Å (uncounted ones from 3.00); Pt has 9 to 12 neighbours at 2.62–3.52 Å (uncounted ones from 2.87).

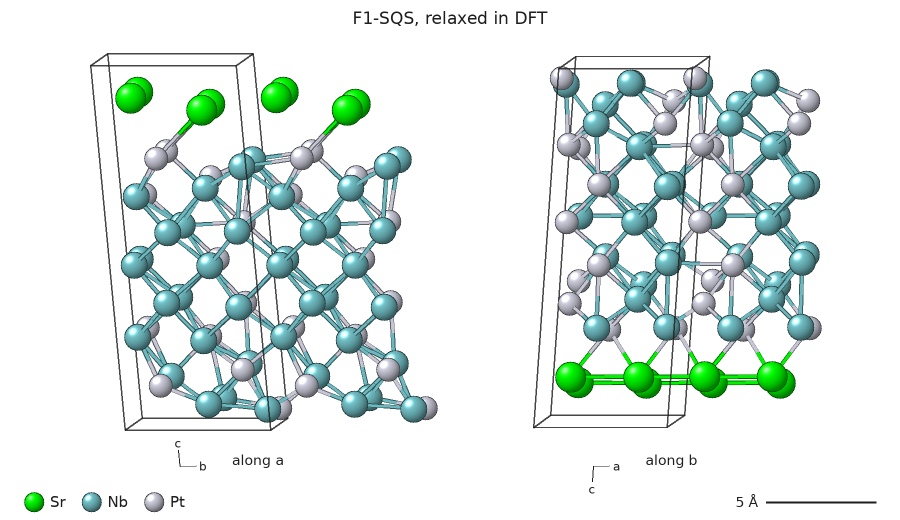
F1-SQS, relaxed in DFT, seen along a (left) and along b (right), with its conventional cell outlined.

Volume 18.86 Å³/atom. Energy +240.1 meV/atom above DFT's lowest, where the learned potential had +225.6 above its own lowest of these.
On the final k-mesh, 6×5×2, the largest force is 0.070 eV/Å.
It is a metal, with 0.797 states per eV and atom at the Fermi level, whose weight in the atoms' spheres is 57% Nb d, 22% Pt d, 6% Pt s, 4% Sr d and 3% Nb p.
The relaxation and the bands in r²SCAN+rVV10 took 32390 s on 16 CPU cores (AMD EPYC), not counting earlier runs of it.
The density of states per eV and atom, smeared by 0.1 eV, against the energy in eV from the Fermi level. An orbital's share counts only what lies in the atoms' spheres. Energies with no states are left out. Columns: total, Sr d, Nb s, Nb d, Pt s, Pt d.
-8.0: 0.05 0.00 0.01 0.00 0.08 0.00
-7.8: 0.07 0.00 0.01 0.00 0.11 0.00
-7.6: 0.12 0.00 0.02 0.00 0.19 0.00
-7.4: 0.10 0.00 0.02 0.00 0.16 0.00
-7.2: 0.10 0.00 0.02 0.00 0.17 0.01
-7.0: 0.08 0.00 0.01 0.00 0.13 0.00
-6.8: 0.14 0.00 0.02 0.00 0.21 0.01
-6.6: 0.18 0.00 0.02 0.01 0.27 0.02
-6.4: 0.16 0.00 0.01 0.01 0.20 0.04
-6.2: 0.30 0.00 0.02 0.02 0.29 0.08
-6.0: 0.43 0.00 0.03 0.03 0.32 0.15
-5.8: 0.76 0.00 0.06 0.05 0.37 0.33
-5.6: 0.86 0.00 0.07 0.06 0.25 0.43
-5.4: 1.11 0.00 0.08 0.08 0.20 0.60
-5.2: 1.12 0.00 0.08 0.08 0.15 0.62
-5.0: 1.10 0.00 0.07 0.08 0.13 0.62
-4.8: 1.11 0.00 0.06 0.08 0.11 0.64
-4.6: 1.14 0.00 0.07 0.09 0.10 0.65
-4.4: 1.12 0.00 0.06 0.10 0.08 0.63
-4.2: 1.12 0.00 0.05 0.10 0.08 0.63
-4.0: 1.12 0.00 0.05 0.11 0.09 0.62
-3.8: 1.04 0.00 0.05 0.10 0.08 0.57
-3.6: 1.03 0.00 0.04 0.11 0.07 0.56
-3.4: 1.09 0.00 0.04 0.12 0.07 0.60
-3.2: 1.21 0.01 0.04 0.14 0.07 0.68
-3.0: 1.08 0.00 0.04 0.14 0.06 0.58
-2.8: 1.06 0.00 0.04 0.15 0.06 0.54
-2.6: 0.96 0.00 0.04 0.16 0.08 0.44
-2.4: 0.95 0.01 0.05 0.19 0.07 0.37
-2.2: 0.93 0.01 0.04 0.22 0.07 0.30
-2.0: 0.89 0.01 0.04 0.24 0.06 0.24
-1.8: 0.93 0.01 0.04 0.28 0.05 0.21
-1.6: 0.96 0.01 0.04 0.31 0.05 0.19
-1.4: 1.01 0.01 0.04 0.34 0.04 0.19
-1.2: 1.05 0.02 0.04 0.37 0.04 0.18
-1.0: 1.03 0.02 0.03 0.36 0.04 0.17
-0.8: 1.02 0.02 0.03 0.36 0.04 0.16
-0.6: 0.94 0.02 0.02 0.33 0.04 0.14
-0.4: 0.94 0.02 0.02 0.34 0.04 0.14
-0.2: 0.83 0.02 0.02 0.30 0.03 0.12
0.0: 0.80 0.02 0.02 0.29 0.03 0.12
0.2: 0.77 0.02 0.01 0.28 0.03 0.11
0.4: 0.84 0.03 0.02 0.32 0.04 0.12
0.6: 0.85 0.03 0.02 0.34 0.03 0.12
0.8: 0.87 0.03 0.02 0.35 0.04 0.12
1.0: 0.89 0.02 0.02 0.37 0.03 0.13
1.2: 0.88 0.02 0.01 0.38 0.03 0.12
1.4: 0.80 0.03 0.01 0.36 0.03 0.11
1.6: 0.79 0.04 0.01 0.36 0.03 0.10
1.8: 0.76 0.05 0.01 0.35 0.02 0.08
2.0: 0.78 0.06 0.01 0.36 0.02 0.08
2.2: 0.82 0.06 0.01 0.39 0.03 0.08
2.4: 0.84 0.06 0.01 0.42 0.03 0.08

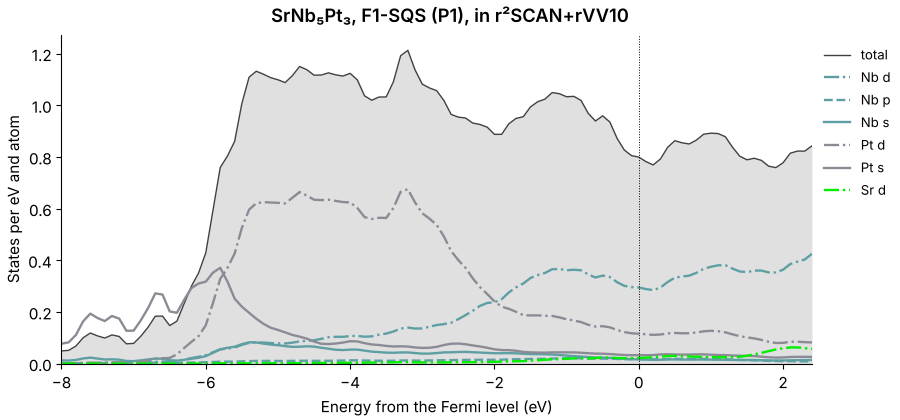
Density of states of F1-SQS, smeared by 0.1 eV. It is a metal. No bands along a path were calculated for this cell of 36 atoms. The projection on Pt s passes the total in places, and is unreliable there.

F2-1, one ordering of polymorph F2, has 36 atoms in the cell that was calculated.
Its relaxation, from the learned potential's structure, with the volume in Å³/atom, the pressure in GPa, the largest force in eV/Å and the energy in meV/atom above the last step's:
18.523 +0.24 0.261 +0.93
18.562 +0.09 0.047 +0.02
18.573 -0.10 0.023 0.00
Relaxed:
Pma2; a 4.675, b 4.813, c 29.718, α 90.0, β 90.0, γ 90.0
Sr 2c 0.750 0.249 0.324
Sr 2c 0.750 0.250 0.456
Nb 2c 0.750 0.267 0.093
Nb 2c 0.750 0.267 0.989
Nb 2c 0.750 0.754 0.145
Nb 2c 0.750 0.248 0.199
Nb 2c 0.750 0.756 0.937
Nb 2c 0.750 0.250 0.580
Nb 2c 0.750 0.275 0.686
Nb 2c 0.750 0.311 0.786
Nb 2c 0.750 0.276 0.885
Nb 2c 0.750 0.755 0.634
Pt 2c 0.750 0.794 0.041
Pt 2c 0.750 0.745 0.246
Pt 2c 0.750 0.749 0.390
Pt 2c 0.750 0.813 0.833
Pt 2c 0.750 0.748 0.534
Pt 2c 0.750 0.814 0.738
Sr has 13 or 14 neighbours at 3.04–3.91 Å (uncounted ones from 3.71); Nb has 10 to 14 neighbours at 2.70–3.71 Å (uncounted ones from 3.09); Pt has 8 to 10 neighbours at 2.70–3.37 Å (uncounted ones from 2.95).

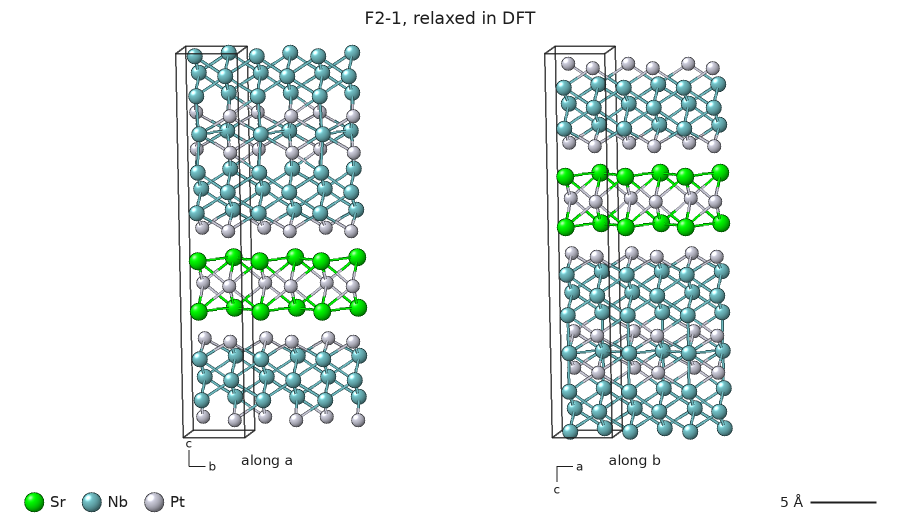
F2-1, relaxed in DFT, seen along a (left) and along b (right), with its conventional cell outlined.

Volume 18.57 Å³/atom. Energy +5.9 meV/atom above DFT's lowest, where the learned potential had 0.0 above its own lowest of these.
On the final k-mesh, 7×7×1, the largest force is 0.064 eV/Å.
It is a metal, with 0.719 states per eV and atom at the Fermi level, whose weight in the atoms' spheres is 56% Nb d, 22% Pt d, 11% Pt s and 3% Nb p.
The relaxation and the bands in r²SCAN+rVV10 took 26825 s on 16 CPU cores (AMD EPYC).
The density of states per eV and atom, smeared by 0.1 eV, against the energy in eV from the Fermi level. An orbital's share counts only what lies in the atoms' spheres. Energies with no states are left out. Columns: total, Sr d, Nb s, Nb d, Pt s, Pt d.
-8.0: 0.01 0.00 0.00 0.00 0.02 0.00
-7.8: 0.03 0.00 0.01 0.00 0.05 0.00
-7.6: 0.06 0.00 0.02 0.00 0.09 0.00
-7.4: 0.03 0.00 0.01 0.00 0.04 0.00
-7.2: 0.06 0.00 0.01 0.00 0.08 0.00
-7.0: 0.11 0.00 0.03 0.00 0.15 0.00
-6.8: 0.10 0.00 0.02 0.00 0.13 0.00
-6.6: 0.16 0.00 0.03 0.01 0.20 0.02
-6.4: 0.29 0.00 0.03 0.02 0.34 0.05
-6.2: 0.39 0.00 0.04 0.03 0.41 0.08
-6.0: 0.24 0.00 0.02 0.02 0.15 0.08
-5.8: 0.38 0.00 0.03 0.03 0.13 0.18
-5.6: 0.51 0.00 0.05 0.04 0.23 0.21
-5.4: 0.72 0.00 0.05 0.06 0.27 0.32
-5.2: 0.86 0.00 0.06 0.07 0.15 0.45
-5.0: 1.14 0.00 0.11 0.10 0.22 0.54
-4.8: 1.18 0.00 0.10 0.11 0.20 0.58
-4.6: 1.08 0.00 0.07 0.09 0.21 0.54
-4.4: 1.01 0.00 0.06 0.09 0.10 0.55
-4.2: 1.33 0.01 0.05 0.12 0.14 0.76
-4.0: 1.38 0.01 0.05 0.12 0.14 0.79
-3.8: 1.41 0.01 0.04 0.13 0.16 0.80
-3.6: 1.41 0.01 0.06 0.14 0.14 0.78
-3.4: 1.26 0.01 0.05 0.13 0.11 0.70
-3.2: 1.30 0.01 0.05 0.14 0.12 0.71
-3.0: 1.40 0.02 0.05 0.14 0.11 0.79
-2.8: 1.08 0.02 0.04 0.12 0.08 0.57
-2.6: 1.04 0.01 0.05 0.15 0.07 0.47
-2.4: 0.94 0.01 0.04 0.15 0.07 0.43
-2.2: 0.89 0.01 0.03 0.16 0.06 0.39
-2.0: 0.75 0.00 0.03 0.19 0.06 0.23
-1.8: 0.97 0.01 0.03 0.29 0.07 0.24
-1.6: 1.10 0.00 0.04 0.35 0.08 0.24
-1.4: 0.91 0.00 0.03 0.33 0.05 0.14
-1.2: 1.00 0.00 0.03 0.37 0.07 0.16
-1.0: 1.13 0.01 0.03 0.41 0.09 0.17
-0.8: 0.97 0.01 0.02 0.35 0.08 0.14
-0.6: 0.86 0.01 0.02 0.31 0.06 0.13
-0.4: 0.92 0.01 0.02 0.33 0.06 0.13
-0.2: 0.85 0.01 0.01 0.32 0.07 0.14
0.0: 0.70 0.01 0.01 0.27 0.05 0.11
0.2: 0.66 0.01 0.01 0.26 0.03 0.09
0.4: 0.68 0.01 0.01 0.26 0.03 0.09
0.6: 0.67 0.01 0.01 0.26 0.02 0.10
0.8: 0.78 0.02 0.01 0.32 0.02 0.13
1.0: 0.84 0.02 0.01 0.35 0.03 0.14
1.2: 0.74 0.02 0.01 0.30 0.03 0.11
1.4: 0.79 0.03 0.01 0.32 0.03 0.09
1.6: 0.74 0.02 0.01 0.34 0.02 0.08
1.8: 0.73 0.02 0.01 0.36 0.02 0.08
2.0: 0.74 0.03 0.01 0.38 0.02 0.08
2.2: 0.85 0.04 0.01 0.43 0.02 0.08
2.4: 0.87 0.05 0.01 0.44 0.02 0.08

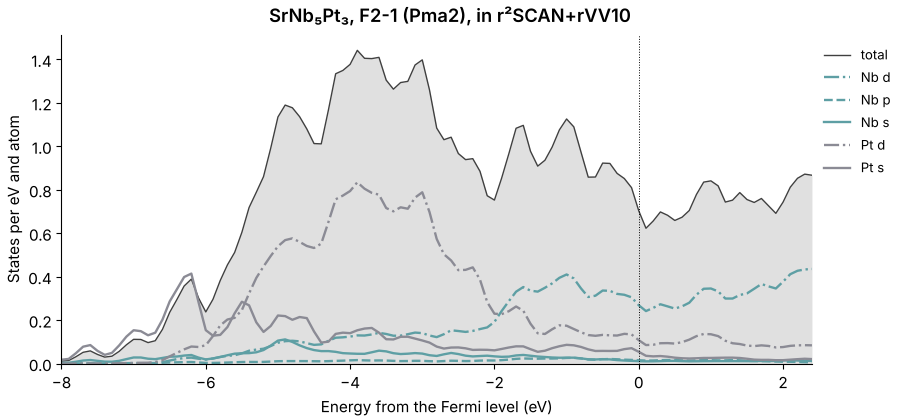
Density of states of F2-1, smeared by 0.1 eV. It is a metal. No bands along a path were calculated for this cell of 36 atoms. The projection on Pt s passes the total in places, and is unreliable there.

F2-20, an ordering of polymorph F2, has 36 atoms in the cell that was calculated.
Its relaxation, from the learned potential's structure, with the volume in Å³/atom, the pressure in GPa, the largest force in eV/Å and the energy in meV/atom above the last step's:
18.477 +0.26 0.299 +1.57
18.531 -0.04 0.075 +0.09
18.531 -0.07 0.074 +0.09
18.518 +0.06 0.038 0.00
The relaxation didn't finish. Its last structure:
Pm; a 4.794, b 4.665, c 29.809, α 90.0, β 90.4, γ 90.0
Sr 1a 0.496 0.000 0.680
Sr 1a 0.490 0.000 0.548
Sr 1b 0.993 0.500 0.680
Sr 1b 0.989 0.500 0.548
Nb 1a 0.478 0.000 0.910
Nb 1a 0.439 0.000 0.010
Nb 1a 0.997 0.000 0.858
Nb 1a 0.500 0.000 0.804
Nb 1a 0.485 0.000 0.424
Nb 1a 0.479 0.000 0.316
Nb 1a 0.477 0.000 0.208
Nb 1a 0.456 0.000 0.104
Nb 1a 0.982 0.000 0.369
Nb 1b 0.027 0.500 0.910
Nb 1b 0.069 0.500 0.009
Nb 1b 0.507 0.500 0.858
Nb 1b 0.000 0.500 0.804
Nb 1b 0.506 0.500 0.158
Nb 1b 0.985 0.500 0.424
Nb 1b 0.979 0.500 0.316
Nb 1b 0.982 0.500 0.208
Nb 1b 0.057 0.500 0.104
Nb 1b 0.482 0.500 0.367
Nb 1b 0.476 0.500 0.261
Pt 1a 0.940 0.000 0.962
Pt 1a 0.002 0.000 0.758
Pt 1a 0.994 0.000 0.614
Pt 1a 0.961 0.000 0.157
Pt 1a 0.939 0.000 0.059
Pt 1a 0.987 0.000 0.470
Pt 1a 0.978 0.000 0.261
Pt 1b 0.567 0.500 0.961
Pt 1b 0.494 0.500 0.757
Pt 1b 0.489 0.500 0.614
Pt 1b 0.577 0.500 0.056
Pt 1b 0.486 0.500 0.469
Sr has 13 neighbours at 3.05–3.92 Å (uncounted ones from 3.70, among them Nb); Nb has 9 to 14 neighbours at 2.68–3.71 Å (uncounted ones from 3.05); Pt has 8 to 13 neighbours at 2.69–3.38 Å (uncounted ones from 2.94).

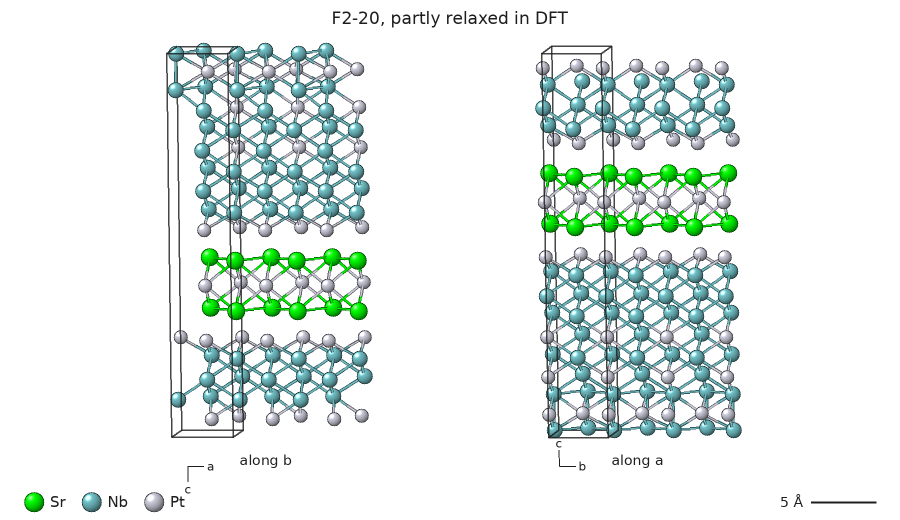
F2-20, partly relaxed in DFT, seen along b (left) and along a (right), with its conventional cell outlined.

Volume 18.52 Å³/atom. Energy +18.4 meV/atom above DFT's lowest, where the learned potential had +12.1 above its own lowest of these.
On the final k-mesh, 7×7×1, the largest force is 0.146 eV/Å.
It is a metal, with 0.725 states per eV and atom at the Fermi level, whose weight in the atoms' spheres is 54% Nb d, 23% Pt d, 11% Pt s, 3% Nb s and 3% Nb p.
The relaxation and the bands in r²SCAN+rVV10 took 32801 s on 16 CPU cores (AMD EPYC), not counting earlier runs of it.
The density of states per eV and atom, smeared by 0.1 eV, against the energy in eV from the Fermi level. An orbital's share counts only what lies in the atoms' spheres. Energies with no states are left out. Columns: total, Sr d, Nb s, Nb d, Pt s, Pt d.
-8.0: 0.02 0.00 0.01 0.00 0.04 0.00
-7.8: 0.04 0.00 0.01 0.00 0.06 0.00
-7.6: 0.02 0.00 0.01 0.00 0.03 0.00
-7.4: 0.07 0.00 0.02 0.00 0.10 0.00
-7.2: 0.07 0.00 0.02 0.00 0.10 0.00
-7.0: 0.11 0.00 0.03 0.00 0.14 0.01
-6.8: 0.14 0.00 0.02 0.01 0.17 0.01
-6.6: 0.25 0.00 0.03 0.02 0.29 0.04
-6.4: 0.30 0.00 0.03 0.02 0.31 0.07
-6.2: 0.32 0.00 0.04 0.02 0.25 0.09
-6.0: 0.39 0.00 0.03 0.03 0.16 0.17
-5.8: 0.44 0.00 0.04 0.03 0.17 0.19
-5.6: 0.64 0.00 0.06 0.05 0.30 0.26
-5.4: 0.65 0.00 0.04 0.05 0.21 0.31
-5.2: 0.79 0.00 0.06 0.07 0.16 0.40
-5.0: 1.12 0.00 0.10 0.10 0.23 0.52
-4.8: 1.19 0.00 0.09 0.11 0.21 0.58
-4.6: 1.12 0.00 0.06 0.10 0.16 0.60
-4.4: 1.34 0.00 0.06 0.12 0.11 0.76
-4.2: 1.32 0.01 0.05 0.10 0.15 0.76
-4.0: 1.34 0.01 0.05 0.11 0.15 0.78
-3.8: 1.42 0.01 0.05 0.12 0.17 0.82
-3.6: 1.27 0.01 0.05 0.12 0.13 0.72
-3.4: 1.17 0.01 0.04 0.11 0.12 0.67
-3.2: 1.22 0.01 0.04 0.12 0.12 0.68
-3.0: 1.33 0.02 0.05 0.14 0.10 0.72
-2.8: 1.22 0.01 0.06 0.18 0.08 0.55
-2.6: 1.12 0.01 0.05 0.19 0.08 0.47
-2.4: 0.94 0.01 0.03 0.15 0.07 0.43
-2.2: 0.87 0.01 0.03 0.18 0.05 0.34
-2.0: 0.69 0.00 0.02 0.19 0.04 0.19
-1.8: 0.90 0.01 0.03 0.28 0.06 0.22
-1.6: 0.91 0.00 0.03 0.31 0.06 0.18
-1.4: 0.81 0.00 0.03 0.30 0.04 0.11
-1.2: 0.99 0.00 0.03 0.36 0.07 0.15
-1.0: 1.15 0.01 0.03 0.42 0.08 0.17
-0.8: 0.98 0.01 0.03 0.36 0.07 0.14
-0.6: 0.98 0.01 0.03 0.37 0.05 0.14
-0.4: 0.88 0.01 0.02 0.33 0.05 0.12
-0.2: 0.72 0.01 0.02 0.27 0.06 0.11
0.0: 0.73 0.01 0.02 0.28 0.06 0.12
0.2: 0.73 0.01 0.02 0.27 0.04 0.11
0.4: 0.72 0.01 0.01 0.29 0.03 0.11
0.6: 0.72 0.01 0.01 0.28 0.03 0.11
0.8: 0.77 0.02 0.01 0.30 0.03 0.13
1.0: 0.79 0.02 0.01 0.31 0.03 0.13
1.2: 0.75 0.02 0.01 0.30 0.03 0.10
1.4: 0.77 0.03 0.01 0.31 0.02 0.09
1.6: 0.78 0.02 0.01 0.36 0.02 0.09
1.8: 0.71 0.02 0.01 0.35 0.02 0.07
2.0: 0.74 0.03 0.01 0.38 0.02 0.07
2.2: 0.79 0.04 0.01 0.39 0.02 0.07
2.4: 0.82 0.05 0.01 0.41 0.02 0.08

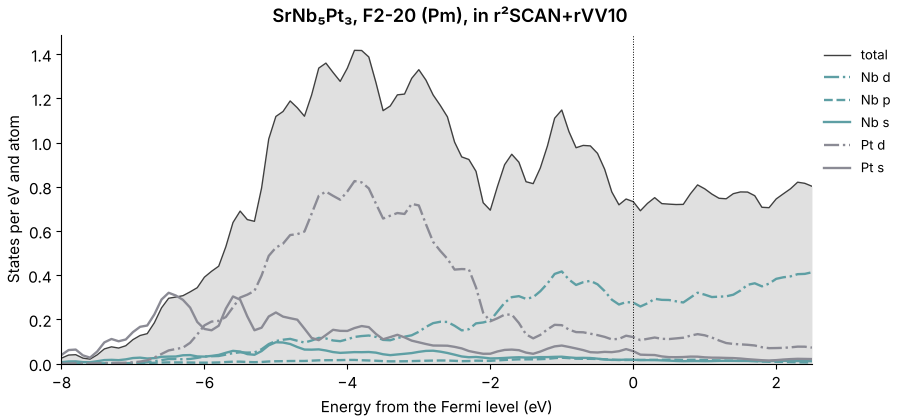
Density of states of F2-20, smeared by 0.1 eV. It is a metal. No bands along a path were calculated for this cell of 36 atoms.

F2-4, an ordering of polymorph F2, has 36 atoms in the cell that was calculated.
Its relaxation, from the learned potential's structure, with the volume in Å³/atom, the pressure in GPa, the largest force in eV/Å and the energy in meV/atom above the last step's:
18.433 +0.37 0.276 +1.16
18.484 -0.07 0.060 +0.07
18.481 +0.02 0.021 0.00
The relaxation didn't finish. Its last structure:
Pm; a 4.800, b 4.640, c 29.873, α 90.0, β 90.2, γ 90.0
Sr 1b 0.490 0.500 0.329
Sr 1b 0.487 0.500 0.462
Sr 1a 0.996 0.000 0.329
Sr 1a 0.005 0.000 0.461
Nb 1b 0.487 0.500 0.097
Nb 1b 0.484 0.500 0.989
Nb 1b 0.988 0.500 0.150
Nb 1b 0.489 0.500 0.204
Nb 1b 0.983 0.500 0.934
Nb 1b 0.449 0.500 0.584
Nb 1b 0.432 0.500 0.680
Nb 1b 0.463 0.500 0.775
Nb 1b 0.479 0.500 0.881
Nb 1a 0.485 0.000 0.042
Nb 1a 0.987 0.000 0.097
Nb 1a 0.983 0.000 0.988
Nb 1a 0.488 0.000 0.147
Nb 1a 0.989 0.000 0.204
Nb 1a 0.498 0.000 0.829
Nb 1a 0.483 0.000 0.936
Nb 1a 0.051 0.000 0.584
Nb 1a 0.074 0.000 0.679
Nb 1a 0.040 0.000 0.775
Nb 1a 0.984 0.000 0.881
Pt 1b 0.986 0.500 0.042
Pt 1b 0.990 0.500 0.251
Pt 1b 0.985 0.500 0.395
Pt 1b 0.969 0.500 0.828
Pt 1b 0.946 0.500 0.537
Pt 1b 0.930 0.500 0.634
Pt 1b 0.939 0.500 0.729
Pt 1a 0.491 0.000 0.249
Pt 1a 0.504 0.000 0.395
Pt 1a 0.550 0.000 0.537
Pt 1a 0.573 0.000 0.633
Pt 1a 0.572 0.000 0.727
Sr has 11 to 13 neighbours at 3.04–3.96 Å (uncounted ones from 3.39, among them Nb); Nb has 9 to 14 neighbours at 2.66–3.72 Å (uncounted ones from 3.06); Pt has 8 to 14 neighbours at 2.66–3.46 Å (uncounted ones from 2.91).

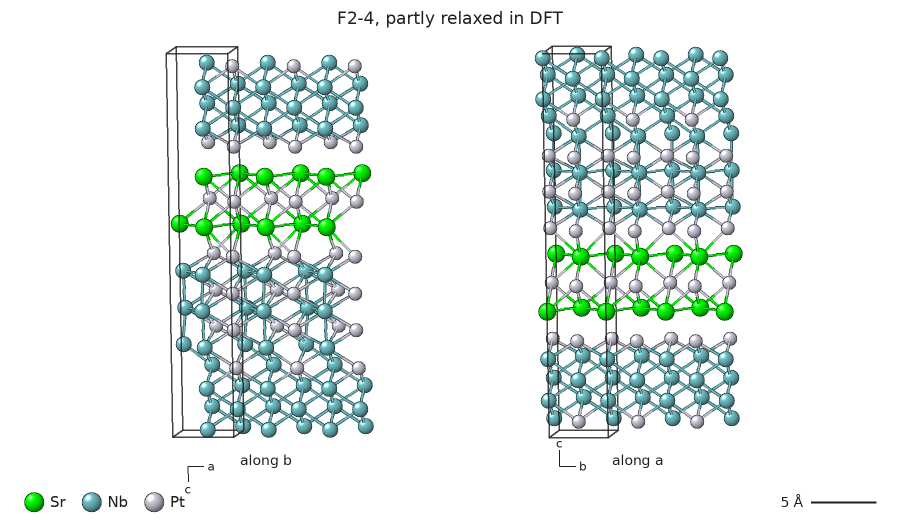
F2-4, partly relaxed in DFT, seen along b (left) and along a (right), with its conventional cell outlined.

Volume 18.48 Å³/atom. Energy +11.9 meV/atom above DFT's lowest, where the learned potential had +5.8 above its own lowest of these.
On the final k-mesh, 7×7×1, the largest force is 0.144 eV/Å.
It is a metal, with 0.673 states per eV and atom at the Fermi level, whose weight in the atoms' spheres is 53% Nb d, 24% Pt d, 11% Pt s, 4% Nb s and 3% Nb p.
The relaxation and the bands in r²SCAN+rVV10 took 22567 s on 16 CPU cores (AMD EPYC), not counting earlier runs of it.
The density of states per eV and atom, smeared by 0.1 eV, against the energy in eV from the Fermi level. An orbital's share counts only what lies in the atoms' spheres. Energies with no states are left out. Columns: total, Nb s, Nb d, Pt s, Pt d.
-8.0: 0.04 0.01 0.00 0.07 0.00
-7.8: 0.01 0.00 0.00 0.02 0.00
-7.6: 0.05 0.01 0.00 0.08 0.00
-7.4: 0.07 0.01 0.00 0.11 0.00
-7.2: 0.07 0.01 0.00 0.09 0.00
-7.0: 0.12 0.02 0.00 0.16 0.01
-6.8: 0.19 0.02 0.01 0.22 0.04
-6.6: 0.24 0.03 0.02 0.25 0.05
-6.4: 0.28 0.04 0.02 0.23 0.08
-6.2: 0.37 0.04 0.03 0.18 0.15
-6.0: 0.54 0.05 0.04 0.29 0.21
-5.8: 0.59 0.04 0.04 0.25 0.26
-5.6: 0.57 0.04 0.04 0.23 0.26
-5.4: 0.55 0.04 0.04 0.22 0.25
-5.2: 0.64 0.04 0.05 0.16 0.32
-5.0: 0.93 0.07 0.08 0.20 0.44
-4.8: 1.14 0.08 0.11 0.15 0.59
-4.6: 1.35 0.08 0.11 0.14 0.75
-4.4: 1.38 0.07 0.11 0.11 0.80
-4.2: 1.23 0.05 0.09 0.15 0.72
-4.0: 1.15 0.05 0.09 0.15 0.66
-3.8: 1.12 0.06 0.10 0.14 0.63
-3.6: 1.15 0.05 0.09 0.12 0.67
-3.4: 1.16 0.06 0.11 0.12 0.63
-3.2: 1.24 0.06 0.14 0.12 0.63
-3.0: 1.40 0.07 0.18 0.09 0.68
-2.8: 1.36 0.06 0.19 0.09 0.67
-2.6: 1.14 0.04 0.17 0.07 0.55
-2.4: 1.02 0.03 0.15 0.07 0.49
-2.2: 0.91 0.03 0.17 0.05 0.40
-2.0: 0.78 0.02 0.21 0.05 0.23
-1.8: 0.84 0.02 0.26 0.06 0.22
-1.6: 0.91 0.02 0.31 0.06 0.18
-1.4: 0.93 0.03 0.35 0.06 0.13
-1.2: 1.01 0.03 0.37 0.07 0.16
-1.0: 1.08 0.03 0.39 0.08 0.17
-0.8: 1.10 0.03 0.41 0.07 0.15
-0.6: 0.98 0.03 0.38 0.05 0.12
-0.4: 0.87 0.02 0.33 0.04 0.10
-0.2: 0.75 0.02 0.29 0.05 0.11
0.0: 0.64 0.02 0.23 0.06 0.11
0.2: 0.73 0.02 0.28 0.03 0.11
0.4: 0.76 0.02 0.30 0.03 0.11
0.6: 0.76 0.01 0.31 0.03 0.12
0.8: 0.73 0.01 0.28 0.03 0.12
1.0: 0.68 0.01 0.26 0.03 0.11
1.2: 0.67 0.01 0.27 0.03 0.10
1.4: 0.78 0.01 0.33 0.03 0.10
1.6: 0.83 0.01 0.38 0.02 0.10
1.8: 0.72 0.01 0.35 0.02 0.08
2.0: 0.69 0.01 0.35 0.02 0.07
2.2: 0.76 0.01 0.38 0.02 0.07
2.4: 0.80 0.01 0.40 0.02 0.08

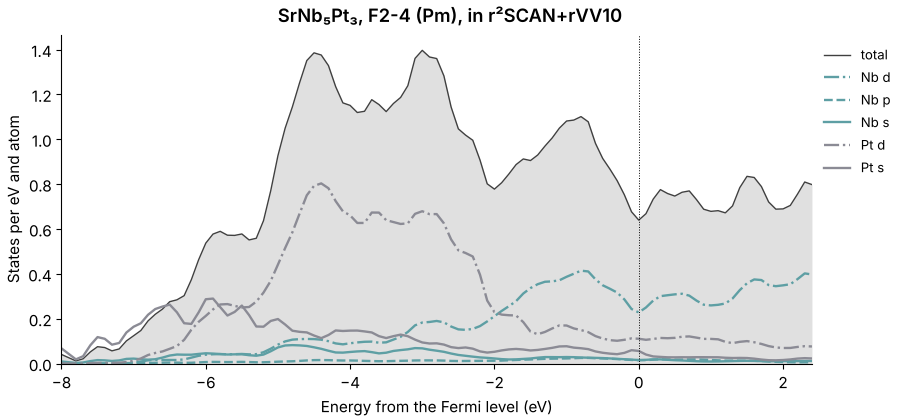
Density of states of F2-4, smeared by 0.1 eV. It is a metal. No bands along a path were calculated for this cell of 36 atoms. The projection on Pt s passes the total in places, and is unreliable there.

F2-6, an ordering of polymorph F2, has 36 atoms in the cell that was calculated.
Its relaxation, from the learned potential's structure, with the volume in Å³/atom, the pressure in GPa, the largest force in eV/Å and the energy in meV/atom above the last step's:
18.481 +0.32 0.294 +1.41
18.532 +0.06 0.083 +0.17
18.558 -0.12 0.030 +0.02
18.546 0.00 0.007 0.00
The relaxation didn't finish. Its last structure:
Pm; a 4.768, b 4.674, c 29.960, α 90.0, β 90.0, γ 90.0
Sr 1b 0.497 0.500 0.326
Sr 1b 0.498 0.500 0.457
Sr 1a 0.996 0.000 0.325
Sr 1a 0.996 0.000 0.457
Nb 1b 0.495 0.500 0.094
Nb 1b 0.494 0.500 0.983
Nb 1b 0.995 0.500 0.147
Nb 1b 0.495 0.500 0.202
Nb 1b 0.965 0.500 0.932
Nb 1b 0.498 0.500 0.581
Nb 1b 0.478 0.500 0.686
Nb 1b 0.426 0.500 0.780
Nb 1b 0.409 0.500 0.877
Nb 1b 0.995 0.500 0.635
Nb 1a 0.494 0.000 0.039
Nb 1a 0.995 0.000 0.095
Nb 1a 0.000 0.000 0.988
Nb 1a 0.495 0.000 0.145
Nb 1a 0.995 0.000 0.201
Nb 1a 0.502 0.000 0.934
Nb 1a 0.997 0.000 0.581
Nb 1a 0.025 0.000 0.686
Nb 1a 0.046 0.000 0.792
Nb 1a 0.505 0.000 0.635
Pt 1b 0.992 0.500 0.039
Pt 1b 0.997 0.500 0.248
Pt 1b 0.998 0.500 0.391
Pt 1b 0.912 0.500 0.833
Pt 1b 0.002 0.500 0.534
Pt 1b 0.938 0.500 0.738
Pt 1a 0.495 0.000 0.246
Pt 1a 0.496 0.000 0.391
Pt 1a 0.545 0.000 0.834
Pt 1a 0.024 0.000 0.886
Pt 1a 0.493 0.000 0.534
Pt 1a 0.563 0.000 0.739
Sr has 13 neighbours at 3.05–3.95 Å (uncounted ones from 3.71, among them Nb); Nb has 9 to 14 neighbours at 2.65–3.72 Å (uncounted ones from 3.08); Pt has 8 to 12 neighbours at 2.65–3.37 Å (uncounted ones from 2.93).

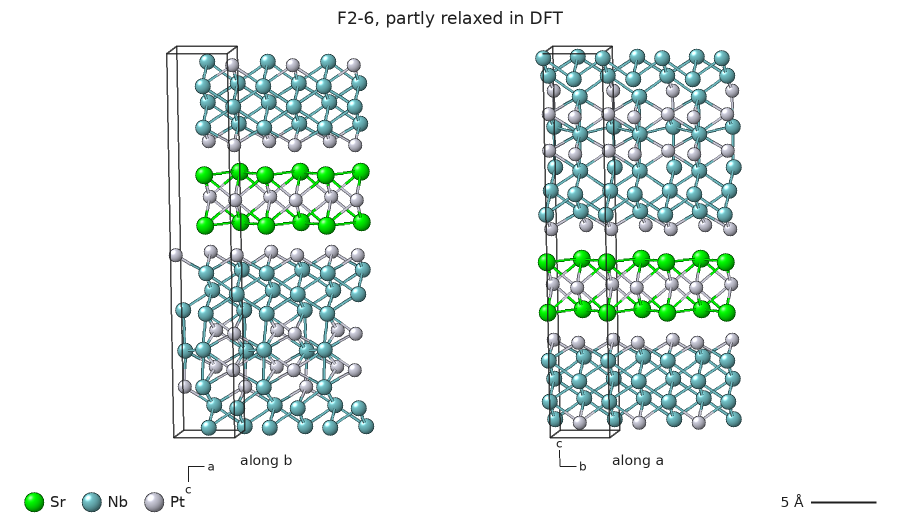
F2-6, partly relaxed in DFT, seen along b (left) and along a (right), with its conventional cell outlined.

Volume 18.55 Å³/atom. Energy +14.3 meV/atom above DFT's lowest, where the learned potential had +9.1 above its own lowest of these.
On the final k-mesh, 7×7×1, the largest force is 0.122 eV/Å.
It is a metal, with 0.716 states per eV and atom at the Fermi level, whose weight in the atoms' spheres is 54% Nb d, 23% Pt d, 11% Pt s, 3% Nb p and 3% Nb s.
The relaxation and the bands in r²SCAN+rVV10 took 21894 s on 16 CPU cores (AMD EPYC), not counting earlier runs of it.
The density of states per eV and atom, smeared by 0.1 eV, against the energy in eV from the Fermi level. An orbital's share counts only what lies in the atoms' spheres. Energies with no states are left out. Columns: total, Sr d, Nb s, Nb d, Pt s, Pt d.
-8.0: 0.04 0.00 0.01 0.00 0.07 0.00
-7.8: 0.01 0.00 0.00 0.00 0.02 0.00
-7.6: 0.03 0.00 0.01 0.00 0.05 0.00
-7.4: 0.07 0.00 0.01 0.00 0.11 0.00
-7.2: 0.07 0.00 0.02 0.00 0.10 0.00
-7.0: 0.11 0.00 0.02 0.00 0.14 0.01
-6.8: 0.15 0.00 0.02 0.01 0.19 0.02
-6.6: 0.24 0.00 0.03 0.01 0.25 0.05
-6.4: 0.34 0.00 0.04 0.02 0.31 0.09
-6.2: 0.32 0.00 0.03 0.02 0.22 0.11
-6.0: 0.35 0.00 0.03 0.02 0.16 0.15
-5.8: 0.43 0.00 0.04 0.03 0.17 0.19
-5.6: 0.65 0.00 0.05 0.04 0.31 0.28
-5.4: 0.61 0.00 0.04 0.04 0.21 0.30
-5.2: 0.72 0.00 0.05 0.06 0.15 0.37
-5.0: 1.09 0.00 0.09 0.10 0.23 0.51
-4.8: 1.10 0.00 0.09 0.10 0.19 0.54
-4.6: 1.20 0.00 0.08 0.10 0.16 0.64
-4.4: 1.27 0.00 0.07 0.11 0.10 0.72
-4.2: 1.24 0.01 0.05 0.10 0.14 0.72
-4.0: 1.32 0.01 0.05 0.11 0.14 0.76
-3.8: 1.34 0.01 0.06 0.13 0.16 0.74
-3.6: 1.21 0.01 0.06 0.12 0.12 0.66
-3.4: 1.15 0.01 0.05 0.11 0.12 0.63
-3.2: 1.35 0.01 0.06 0.14 0.12 0.73
-3.0: 1.40 0.02 0.05 0.16 0.09 0.76
-2.8: 1.27 0.01 0.05 0.18 0.08 0.62
-2.6: 1.15 0.01 0.05 0.19 0.08 0.52
-2.4: 0.99 0.01 0.03 0.16 0.08 0.45
-2.2: 0.89 0.01 0.03 0.18 0.06 0.36
-2.0: 0.71 0.00 0.02 0.20 0.05 0.21
-1.8: 0.93 0.01 0.03 0.29 0.06 0.23
-1.6: 0.97 0.00 0.03 0.32 0.07 0.21
-1.4: 0.93 0.00 0.03 0.34 0.05 0.14
-1.2: 0.99 0.00 0.03 0.36 0.07 0.16
-1.0: 1.12 0.01 0.03 0.40 0.08 0.17
-0.8: 0.99 0.01 0.02 0.36 0.07 0.14
-0.6: 0.93 0.01 0.02 0.35 0.05 0.13
-0.4: 0.80 0.01 0.02 0.29 0.05 0.11
-0.2: 0.74 0.01 0.02 0.27 0.06 0.11
0.0: 0.72 0.01 0.02 0.27 0.06 0.12
0.2: 0.70 0.01 0.01 0.26 0.04 0.11
0.4: 0.67 0.01 0.01 0.26 0.03 0.10
0.6: 0.68 0.01 0.01 0.27 0.03 0.10
0.8: 0.82 0.02 0.01 0.32 0.03 0.13
1.0: 0.78 0.02 0.01 0.31 0.02 0.12
1.2: 0.70 0.02 0.01 0.27 0.02 0.10
1.4: 0.71 0.03 0.01 0.28 0.02 0.09
1.6: 0.81 0.02 0.01 0.37 0.02 0.09
1.8: 0.77 0.02 0.01 0.38 0.02 0.09
2.0: 0.77 0.03 0.01 0.39 0.02 0.08
2.2: 0.86 0.04 0.01 0.44 0.03 0.08
2.4: 0.87 0.05 0.01 0.44 0.03 0.08

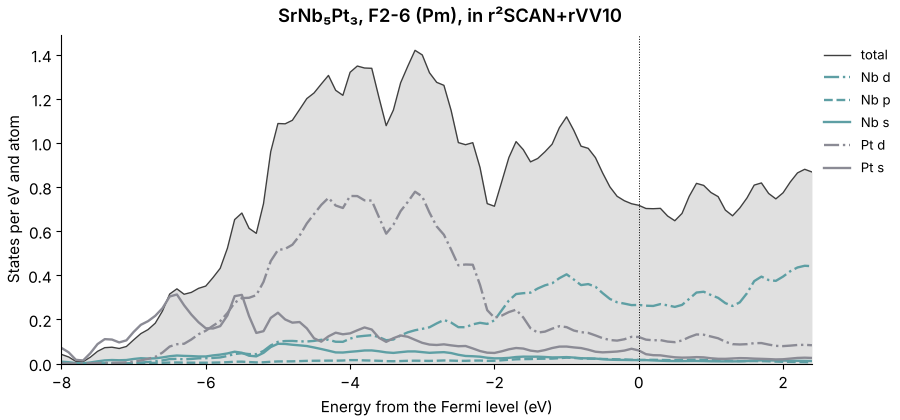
Density of states of F2-6, smeared by 0.1 eV. It is a metal. No bands along a path were calculated for this cell of 36 atoms.

S16, an ordered state, has 36 atoms in the cell that was calculated.
Its relaxation, from the learned potential's structure, with the volume in Å³/atom, the pressure in GPa, the largest force in eV/Å and the energy in meV/atom above the last step's:
19.158 +0.20 0.403 +1.89
19.183 +0.09 0.057 +0.06
19.199 +0.05 0.017 0.00
The relaxation didn't finish. Its last structure:
Pm; a 4.752, b 4.653, c 31.331, α 90.0, β 94.0, γ 90.0
Sr 1a 0.748 0.000 0.477
Sr 1b 0.668 0.500 0.308
Sr 1b 0.248 0.500 0.477
Sr 1a 0.199 0.000 0.378
Nb 1b 0.058 0.500 0.038
Nb 1a 0.059 0.000 0.088
Nb 1b 0.089 0.500 0.138
Nb 1a 0.115 0.000 0.194
Nb 1b 0.966 0.500 0.752
Nb 1b 0.035 0.500 0.942
Nb 1a 0.801 0.000 0.593
Nb 1a 0.841 0.000 0.697
Nb 1a 0.940 0.000 0.888
Nb 1b 0.824 0.500 0.650
Nb 1a 0.514 0.000 0.035
Nb 1b 0.567 0.500 0.088
Nb 1a 0.588 0.000 0.138
Nb 1b 0.614 0.500 0.191
Nb 1a 0.361 0.000 0.833
Nb 1a 0.482 0.000 0.934
Nb 1b 0.302 0.500 0.593
Nb 1b 0.375 0.500 0.696
Nb 1b 0.491 0.500 0.887
Nb 1a 0.319 0.000 0.643
Pt 1a 0.157 0.000 0.284
Pt 1b 0.133 0.500 0.235
Pt 1b 0.717 0.500 0.409
Pt 1a 0.964 0.000 0.987
Pt 1b 0.989 0.500 0.843
Pt 1b 0.782 0.500 0.551
Pt 1a 0.842 0.000 0.793
Pt 1a 0.634 0.000 0.235
Pt 1b 0.572 0.500 0.987
Pt 1b 0.486 0.500 0.792
Pt 1a 0.278 0.000 0.544
Pt 1a 0.336 0.000 0.743
Sr has 13 or 14 neighbours at 2.91–3.98 Å; Nb has 9 to 14 neighbours at 2.65–3.66 Å (uncounted ones from 3.00); Pt has 9 to 11 neighbours at 2.65–3.48 Å (uncounted ones from 2.93).

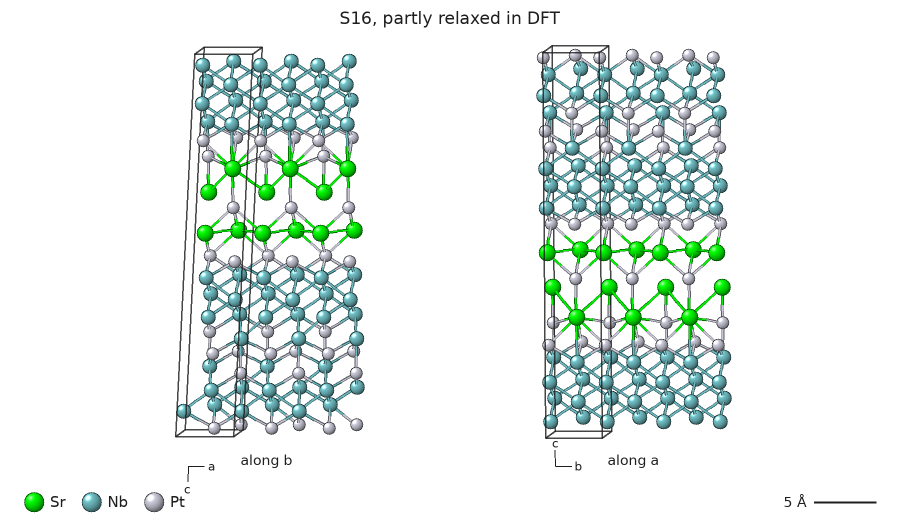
S16, partly relaxed in DFT, seen along b (left) and along a (right), with its conventional cell outlined.

Volume 19.20 Å³/atom. Energy +9.9 meV/atom above DFT's lowest, where the learned potential had +7.8 above its own lowest of these.
On the final k-mesh, 7×7×1, the largest force is 0.100 eV/Å.
It is a metal, with 0.616 states per eV and atom at the Fermi level, whose weight in the atoms' spheres is 57% Nb d, 21% Pt d, 8% Pt s, 4% Nb p and 3% Sr d.
The relaxation and the bands in r²SCAN+rVV10 took 17978 s on 16 CPU cores (AMD EPYC), not counting earlier runs of it.
The density of states per eV and atom, smeared by 0.1 eV, against the energy in eV from the Fermi level. An orbital's share counts only what lies in the atoms' spheres. Energies with no states are left out. Columns: total, Sr d, Nb s, Nb d, Pt s, Pt d.
-8.0: 0.04 0.00 0.01 0.00 0.06 0.00
-7.8: 0.05 0.00 0.01 0.00 0.08 0.00
-7.6: 0.05 0.00 0.01 0.00 0.08 0.00
-7.4: 0.08 0.00 0.01 0.00 0.13 0.00
-7.2: 0.10 0.00 0.02 0.00 0.15 0.01
-7.0: 0.12 0.00 0.02 0.00 0.18 0.01
-6.8: 0.11 0.00 0.02 0.00 0.14 0.01
-6.6: 0.20 0.00 0.02 0.01 0.24 0.04
-6.4: 0.39 0.00 0.03 0.02 0.41 0.09
-6.2: 0.34 0.00 0.02 0.02 0.28 0.12
-6.0: 0.30 0.00 0.02 0.02 0.17 0.13
-5.8: 0.44 0.00 0.03 0.03 0.17 0.20
-5.6: 0.67 0.00 0.06 0.05 0.25 0.30
-5.4: 0.85 0.00 0.07 0.06 0.18 0.43
-5.2: 1.05 0.00 0.08 0.09 0.19 0.54
-5.0: 1.19 0.00 0.09 0.10 0.19 0.62
-4.8: 1.07 0.00 0.07 0.08 0.12 0.59
-4.6: 1.05 0.00 0.05 0.08 0.11 0.59
-4.4: 1.22 0.00 0.06 0.10 0.12 0.71
-4.2: 1.28 0.00 0.06 0.10 0.11 0.74
-4.0: 1.18 0.00 0.06 0.11 0.09 0.66
-3.8: 1.16 0.00 0.06 0.11 0.08 0.66
-3.6: 1.17 0.01 0.06 0.11 0.14 0.62
-3.4: 0.91 0.01 0.05 0.11 0.14 0.44
-3.2: 0.91 0.01 0.05 0.15 0.11 0.37
-3.0: 0.88 0.01 0.06 0.15 0.07 0.35
-2.8: 1.12 0.01 0.05 0.16 0.06 0.54
-2.6: 1.49 0.02 0.05 0.17 0.06 0.82
-2.4: 1.13 0.01 0.04 0.18 0.07 0.53
-2.2: 1.13 0.01 0.04 0.22 0.09 0.47
-2.0: 1.24 0.01 0.03 0.27 0.07 0.50
-1.8: 1.10 0.00 0.03 0.32 0.08 0.31
-1.6: 1.00 0.00 0.03 0.32 0.08 0.22
-1.4: 1.04 0.00 0.03 0.36 0.08 0.18
-1.2: 1.01 0.01 0.03 0.37 0.08 0.16
-1.0: 0.94 0.01 0.02 0.34 0.07 0.14
-0.8: 0.90 0.01 0.02 0.33 0.05 0.12
-0.6: 0.85 0.01 0.02 0.31 0.05 0.11
-0.4: 0.85 0.01 0.02 0.31 0.05 0.11
-0.2: 0.76 0.01 0.01 0.27 0.04 0.10
0.0: 0.58 0.01 0.01 0.20 0.03 0.07
0.2: 0.61 0.01 0.01 0.23 0.03 0.08
0.4: 0.71 0.01 0.01 0.27 0.04 0.11
0.6: 0.80 0.02 0.01 0.30 0.04 0.12
0.8: 0.90 0.03 0.01 0.35 0.04 0.13
1.0: 0.92 0.04 0.01 0.35 0.03 0.13
1.2: 0.88 0.04 0.01 0.34 0.03 0.11
1.4: 0.73 0.04 0.01 0.28 0.02 0.08
1.6: 0.63 0.03 0.01 0.26 0.02 0.07
1.8: 0.71 0.03 0.01 0.32 0.02 0.08
2.0: 0.82 0.04 0.01 0.40 0.02 0.09
2.2: 0.77 0.05 0.01 0.38 0.02 0.08
2.4: 0.77 0.05 0.01 0.38 0.02 0.08

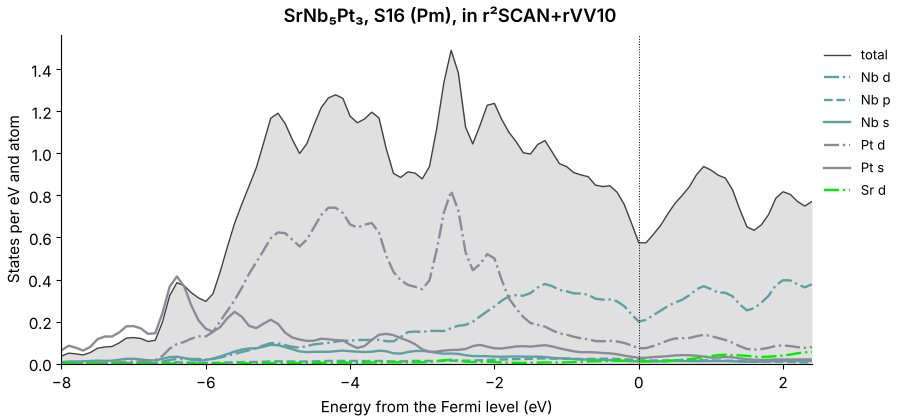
Density of states of S16, smeared by 0.1 eV. It is a metal. No bands along a path were calculated for this cell of 36 atoms. The projection on Pt s passes the total in places, and is unreliable there.
